# Local structure and the atoms' vibrations: YbUCr2Se6, polymorph F2

The nominal charges in YbUCr2Se6 are Yb +3, U +3, Cr +3 and Se -2.

The potential here is PET-OMat (pet-omat-s v1.0.0), an open one that learned PBE and covers these elements. It has no spin–orbit coupling, and no bar covers that. U is given a mass of 238.03, and the heat and damage of radioactive decay are left out.

Total scattering and X-ray absorption fine structure see distances between atoms, blurred by vibration. Neighbours tend to move together, so the blur is less than their separate motions would give. For two atoms joined by the unit vector d, the mean square relative displacement is σ² = d·U₁·d + d·U₂·d − 2⟨(d·u₁)(d·u₂)⟩, where U is an atom's own mean square displacement and the last term is summed over all the phonons with their phases.

Polymorph F2 is an ensemble of orderings. This covers ordering F2-1 (Pmma, 20 atoms), ordering F2-4 (Pm, 40 atoms) and ordering F2-2 (Amm2, 10 atoms), which stand for 86%, 7% and 6% of its weight at 300 K, each for itself and for any uncalculated orderings that are assigned to it.

## Ordering F2-1

The phonons are PET-OMat's, from a supercell of 240 atoms and a mesh of 18×8×6 wave vectors. Distances are those of its static structure, with no thermal expansion.

### Near contacts

Each row is a set of contacts that symmetry makes equal, in the first shell of its two elements. Two elements are listed if their shortest distance is within 1.25 times the larger of their nearest-neighbour distances. A shell ends at the widest gap in their distances that begins within 1.35 times the shortest. σ² is in Å². The last column is the share of the two atoms' separate motion at 300 K that their moving together removes.

| Pair | Length (Å) | In the primitive cell | σ² at 20 K | σ² at 100 K | σ² at 200 K | σ² at 300 K | σ² at 450 K | σ² at 600 K | Correlation |
| --- | --- | --- | --- | --- | --- | --- | --- | --- | --- |
| Cr–Se | 2.523 | 1 | 0.0025 | 0.0029 | 0.0041 | 0.0056 | 0.0081 | 0.0107 | 62% |
| Cr–Se | 2.523 | 1 | 0.0025 | 0.0028 | 0.0041 | 0.0056 | 0.0081 | 0.0107 | 62% |
| Cr–Se | 2.524 | 1 | 0.0025 | 0.0028 | 0.0041 | 0.0056 | 0.0081 | 0.0107 | 62% |
| Cr–Se | 2.524 | 1 | 0.0023 | 0.0026 | 0.0037 | 0.0050 | 0.0072 | 0.0094 | 61% |
| Cr–Se | 2.525 | 1 | 0.0023 | 0.0026 | 0.0037 | 0.0050 | 0.0072 | 0.0094 | 61% |
| Cr–Se | 2.525 | 1 | 0.0023 | 0.0026 | 0.0037 | 0.0050 | 0.0072 | 0.0094 | 61% |
| Cr–Se | 2.525 | 1 | 0.0025 | 0.0029 | 0.0041 | 0.0057 | 0.0082 | 0.0107 | 61% |
| Cr–Se | 2.525 | 1 | 0.0024 | 0.0026 | 0.0037 | 0.0050 | 0.0072 | 0.0094 | 61% |
| Cr–Se | 2.597 | 1 | 0.0029 | 0.0035 | 0.0053 | 0.0075 | 0.0108 | 0.0143 | 51% |
| Cr–Se | 2.598 | 2 | 0.0029 | 0.0035 | 0.0053 | 0.0075 | 0.0109 | 0.0143 | 51% |
| Cr–Se | 2.598 | 1 | 0.0029 | 0.0035 | 0.0053 | 0.0075 | 0.0108 | 0.0143 | 51% |
| Cr–Se | 2.598 | 1 | 0.0029 | 0.0035 | 0.0053 | 0.0075 | 0.0109 | 0.0143 | 51% |
| Cr–Se | 2.598 | 2 | 0.0029 | 0.0035 | 0.0053 | 0.0075 | 0.0109 | 0.0144 | 51% |
| Cr–Se | 2.600 | 1 | 0.0029 | 0.0035 | 0.0054 | 0.0075 | 0.0109 | 0.0144 | 51% |
| Cr–Se | 2.601 | 1 | 0.0030 | 0.0036 | 0.0055 | 0.0078 | 0.0113 | 0.0149 | 47% |
| Cr–Se | 2.602 | 2 | 0.0030 | 0.0036 | 0.0055 | 0.0078 | 0.0113 | 0.0149 | 47% |
| Cr–Se | 2.602 | 1 | 0.0030 | 0.0036 | 0.0055 | 0.0078 | 0.0113 | 0.0150 | 47% |
| Cr–Se | 2.602 | 1 | 0.0030 | 0.0036 | 0.0055 | 0.0078 | 0.0114 | 0.0150 | 47% |
| Cr–Se | 2.603 | 1 | 0.0030 | 0.0036 | 0.0056 | 0.0078 | 0.0114 | 0.0150 | 47% |
| Cr–Se | 2.603 | 1 | 0.0030 | 0.0036 | 0.0056 | 0.0078 | 0.0114 | 0.0150 | 47% |
| Cr–Se | 2.604 | 1 | 0.0030 | 0.0036 | 0.0056 | 0.0078 | 0.0114 | 0.0150 | 47% |
| Yb–Se | 2.814 | 1 | 0.0021 | 0.0028 | 0.0046 | 0.0065 | 0.0096 | 0.0127 | 65% |
| Yb–Se | 2.815 | 1 | 0.0021 | 0.0028 | 0.0046 | 0.0066 | 0.0096 | 0.0127 | 65% |
| Yb–Se | 2.816 | 1 | 0.0021 | 0.0028 | 0.0046 | 0.0066 | 0.0097 | 0.0128 | 65% |
| Yb–Se | 2.817 | 1 | 0.0021 | 0.0028 | 0.0046 | 0.0066 | 0.0097 | 0.0129 | 65% |
| Yb–Se | 2.970 | 1 | 0.0026 | 0.0041 | 0.0071 | 0.0103 | 0.0153 | 0.0203 | 37% |
| Yb–Se | 2.971 | 2 | 0.0026 | 0.0041 | 0.0071 | 0.0104 | 0.0154 | 0.0204 | 37% |
| Yb–Se | 2.972 | 2 | 0.0026 | 0.0041 | 0.0071 | 0.0104 | 0.0154 | 0.0204 | 37% |
| Yb–Se | 2.972 | 1 | 0.0026 | 0.0041 | 0.0071 | 0.0104 | 0.0154 | 0.0204 | 37% |
| Yb–Se | 2.972 | 1 | 0.0026 | 0.0041 | 0.0072 | 0.0105 | 0.0155 | 0.0205 | 36% |
| Yb–Se | 2.975 | 1 | 0.0026 | 0.0041 | 0.0072 | 0.0105 | 0.0155 | 0.0206 | 36% |
| Yb–Se | 3.072 | 1 | 0.0031 | 0.0053 | 0.0095 | 0.0139 | 0.0206 | 0.0274 | 29% |
| Yb–Se | 3.075 | 1 | 0.0031 | 0.0053 | 0.0096 | 0.0141 | 0.0209 | 0.0278 | 28% |
| Yb–Se | 3.076 | 1 | 0.0031 | 0.0054 | 0.0097 | 0.0142 | 0.0211 | 0.0280 | 28% |
| Yb–Se | 3.076 | 1 | 0.0031 | 0.0054 | 0.0097 | 0.0142 | 0.0211 | 0.0280 | 28% |
| U–Se | 2.880 | 1 | 0.0020 | 0.0026 | 0.0044 | 0.0063 | 0.0092 | 0.0122 | 65% |
| U–Se | 2.881 | 1 | 0.0020 | 0.0026 | 0.0044 | 0.0063 | 0.0092 | 0.0122 | 65% |
| U–Se | 2.884 | 1 | 0.0020 | 0.0027 | 0.0044 | 0.0064 | 0.0093 | 0.0124 | 65% |
| U–Se | 2.885 | 1 | 0.0020 | 0.0027 | 0.0044 | 0.0064 | 0.0094 | 0.0124 | 65% |
| U–Se | 2.940 | 1 | 0.0021 | 0.0031 | 0.0053 | 0.0076 | 0.0113 | 0.0150 | 49% |
| U–Se | 2.941 | 2 | 0.0021 | 0.0031 | 0.0053 | 0.0076 | 0.0113 | 0.0150 | 49% |
| U–Se | 2.941 | 1 | 0.0021 | 0.0031 | 0.0053 | 0.0077 | 0.0113 | 0.0150 | 49% |
| U–Se | 2.942 | 1 | 0.0021 | 0.0031 | 0.0053 | 0.0077 | 0.0113 | 0.0150 | 48% |
| U–Se | 2.943 | 1 | 0.0021 | 0.0031 | 0.0053 | 0.0077 | 0.0114 | 0.0151 | 48% |
| U–Se | 2.944 | 1 | 0.0021 | 0.0031 | 0.0053 | 0.0077 | 0.0114 | 0.0151 | 48% |
| U–Se | 2.945 | 1 | 0.0021 | 0.0031 | 0.0053 | 0.0077 | 0.0114 | 0.0151 | 48% |
| U–Se | 3.135 | 1 | 0.0026 | 0.0043 | 0.0076 | 0.0111 | 0.0165 | 0.0219 | 35% |
| U–Se | 3.135 | 1 | 0.0026 | 0.0043 | 0.0076 | 0.0112 | 0.0165 | 0.0220 | 35% |
| U–Se | 3.136 | 1 | 0.0026 | 0.0043 | 0.0076 | 0.0111 | 0.0164 | 0.0218 | 35% |
| U–Se | 3.138 | 1 | 0.0026 | 0.0043 | 0.0077 | 0.0112 | 0.0167 | 0.0221 | 35% |

Where a shell is narrow, a measurement sees its thermal σ² and the static variance of its lengths added together. By kind, and split at any gap of over 0.2 Å, these are:

| Pair | Contacts in the primitive cell | Mean length (Å) | Static variance (Å²) | Thermal σ² at 20 K (Å²) | At 300 K | Range of lengths (Å) | Range of σ² at 300 K |
| --- | --- | --- | --- | --- | --- | --- | --- |
| Cr–Se | 24 | 2.575 | 0.0013 | 0.0028 | 0.0069 | 2.523 to 2.604 | 0.0050 to 0.0078 |
| Yb–Se | 16 | 2.959 | 0.0086 | 0.0026 | 0.0104 | 2.814 to 3.076 | 0.0065 to 0.0142 |
| U–Se | 16 | 2.976 | 0.0092 | 0.0022 | 0.0082 | 2.880 to 3.138 | 0.0063 to 0.0112 |

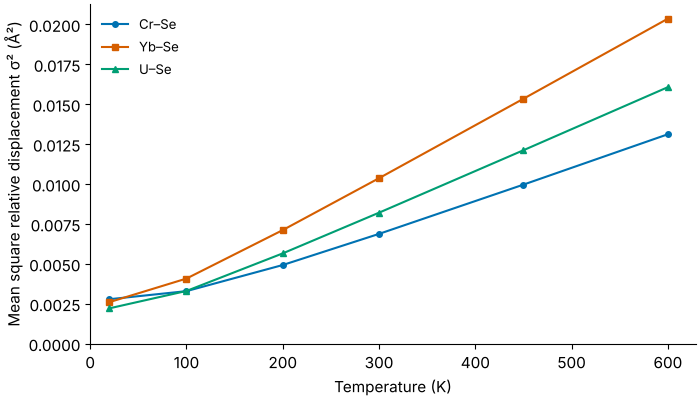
The mean σ² of each kind of near contact in ordering F2-1. A stiff bond has a small value that rises slowly.

### Pair distribution

Every pair within 13.5 Å adds a Gaussian of variance σ² at its distance. With ρᵢⱼ(r) the pairs of two elements per Å and per atom, each counted from both of its atoms, ρ the atoms per Å³ and w an element's weight, G(r) = Σ wᵢ·wⱼ·ρᵢⱼ(r)/(⟨w⟩²·r) − 4πr·ρ. Here ρ = 1/21.515. For X-rays w is taken as the atomic number, and for neutrons it is the natural element's scattering length in pymatgen's table. At 300 K, in 1/Å²:

| r (Å) | X-rays | neutrons |
| --- | --- | --- |
| 1.20 | −0.70 | −0.70 |
| 1.30 | −0.76 | −0.76 |
| 1.40 | −0.82 | −0.82 |
| 1.50 | −0.88 | −0.88 |
| 1.60 | −0.93 | −0.93 |
| 1.70 | −0.99 | −0.99 |
| 1.80 | −1.05 | −1.05 |
| 1.90 | −1.11 | −1.11 |
| 2.00 | −1.17 | −1.17 |
| 2.10 | −1.23 | −1.23 |
| 2.20 | −1.28 | −1.28 |
| 2.30 | −1.33 | −1.33 |
| 2.40 | −1.09 | −1.08 |
| 2.50 | 0.05 | 0.13 |
| 2.60 | 0.32 | 0.43 |
| 2.70 | −0.29 | −0.21 |
| 2.80 | 1.24 | 1.07 |
| 2.90 | 3.60 | 2.84 |
| 3.00 | 2.81 | 2.34 |
| 3.10 | 0.73 | 0.57 |
| 3.20 | −0.46 | −0.48 |
| 3.30 | −0.66 | −0.14 |
| 3.40 | −0.11 | 1.03 |
| 3.50 | −0.20 | 0.86 |
| 3.60 | −0.37 | 0.15 |
| 3.70 | 1.30 | 1.64 |
| 3.80 | 3.16 | 3.45 |
| 3.90 | 1.60 | 1.89 |
| 4.00 | −0.94 | −0.77 |
| 4.10 | −1.77 | −1.81 |
| 4.20 | −1.37 | −1.68 |
| 4.30 | −0.76 | −1.34 |
| 4.40 | −0.99 | −1.47 |
| 4.50 | −1.59 | −1.77 |
| 4.60 | −1.88 | −1.92 |
| 4.70 | −1.89 | −1.92 |
| 4.80 | −0.97 | −1.16 |
| 4.90 | 1.03 | 0.33 |
| 5.00 | 2.38 | 1.25 |
| 5.10 | 1.60 | 0.76 |
| 5.20 | 0.16 | −0.15 |
| 5.30 | −0.12 | −0.19 |
| 5.40 | −0.04 | 0.13 |
| 5.50 | −0.57 | −0.18 |
| 5.60 | −0.56 | −0.10 |
| 5.70 | 0.15 | 0.66 |
| 5.80 | 0.05 | 0.52 |
| 5.90 | −0.62 | −0.28 |
| 6.00 | −0.53 | −0.44 |
| 6.10 | 0.31 | 0.09 |
| 6.20 | 1.43 | 1.25 |
| 6.30 | 2.94 | 3.19 |
| 6.40 | 3.48 | 3.96 |
| 6.50 | 1.79 | 2.15 |
| 6.60 | −0.41 | −0.08 |
| 6.70 | −1.49 | −1.05 |
| 6.80 | −1.60 | −1.09 |
| 6.90 | −1.59 | −1.16 |
| 7.00 | −1.99 | −1.64 |
| 7.10 | −2.41 | −2.04 |
| 7.20 | −2.28 | −2.05 |
| 7.30 | −1.44 | −1.64 |
| 7.40 | −0.75 | −1.41 |
| 7.50 | −0.41 | −1.24 |
| 7.60 | 0.60 | −0.23 |
| 7.70 | 1.56 | 0.78 |
| 7.80 | 1.55 | 0.89 |
| 7.90 | 0.63 | 0.21 |
| 8.00 | −0.38 | −0.41 |

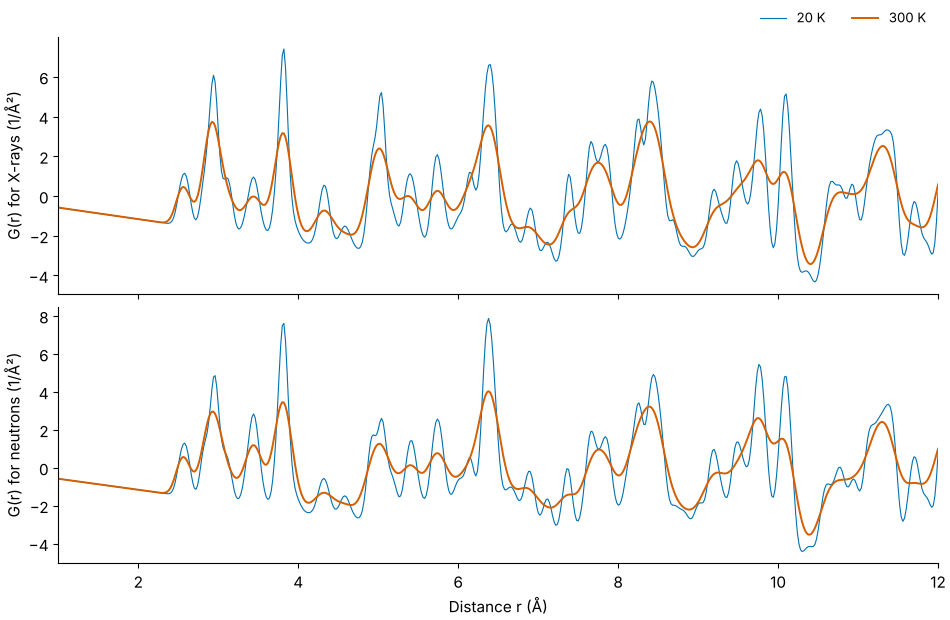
The reduced pair distribution function of ordering F2-1 at 20 and 300 K, weighted for X-rays and for neutrons. The peaks' widths come from harmonic vibration alone, with no instrument's blur.

### Kinetic energies and isotopes

An atom's kinetic energy K is half of its share of every mode's energy, and its mean force constant is its mass times its mean square angular frequency. K exceeds the classical 3kT/2 by an amount that, when hot, goes as the force constant over the mass, so among one element's sites the stiffest draws the heavy isotopes most. Modes too soft to count elsewhere are given their classical energy here. For a nominal isotope one unit heavier than the element's mean mass m, whether or not it has one, ln β = (K/kT − 3/2)/(m + 1), to first order in the mass. For the first site below at 300 K that is (41.539/25.852 − 1.5)/(52.00 + 1) = 2.02×10⁻³. Between two phases at equilibrium the difference of their 1000 ln β is the vibrational part of the fractionation, per thousand. In the heaviest elements the nucleus's size matters more.

| Element | Atoms | Nearest neighbour (Å) | K at 20 K (meV) | K at 300 K | K at 600 K | Force constant (N/m) | 1000 ln β at 300 K | At 600 K |
| --- | --- | --- | --- | --- | --- | --- | --- | --- |
| Cr | 1 | 2.525 | 17.411 | 41.539 | 78.955 | 116 | 2.02 | 0.51 |
| Cr | 1 | 2.523 | 16.957 | 41.408 | 78.887 | 110 | 1.92 | 0.49 |
| Cr | 1 | 2.523 | 16.976 | 41.414 | 78.890 | 110 | 1.92 | 0.49 |
| Cr | 1 | 2.524 | 17.416 | 41.541 | 78.956 | 116 | 2.02 | 0.51 |
| Se | 1 | 2.525 | 14.228 | 40.683 | 78.518 | 121 | 0.92 | 0.23 |
| Se | 1 | 2.524 | 14.225 | 40.683 | 78.518 | 121 | 0.92 | 0.23 |
| Se | 1 | 2.602 | 12.605 | 40.227 | 78.286 | 92 | 0.70 | 0.18 |
| Se | 1 | 2.598 | 12.478 | 40.191 | 78.267 | 89 | 0.68 | 0.17 |
| Se | 1 | 2.598 | 12.464 | 40.187 | 78.265 | 89 | 0.68 | 0.17 |
| Se | 1 | 2.602 | 12.639 | 40.236 | 78.290 | 92 | 0.71 | 0.18 |
| Se | 1 | 2.523 | 13.656 | 40.533 | 78.442 | 111 | 0.85 | 0.21 |
| Se | 1 | 2.523 | 13.622 | 40.528 | 78.439 | 111 | 0.85 | 0.21 |
| Se | 1 | 2.598 | 12.482 | 40.191 | 78.267 | 89 | 0.68 | 0.17 |
| Se | 1 | 2.601 | 12.628 | 40.233 | 78.289 | 92 | 0.70 | 0.18 |
| Se | 1 | 2.602 | 12.609 | 40.227 | 78.286 | 92 | 0.70 | 0.18 |
| Se | 1 | 2.597 | 12.493 | 40.194 | 78.269 | 89 | 0.68 | 0.17 |
| Yb | 1 | 2.814 | 7.906 | 39.390 | 77.863 | 84 | 0.14 | 0.03 |
| Yb | 1 | 2.816 | 7.909 | 39.389 | 77.863 | 84 | 0.14 | 0.03 |
| U | 1 | 2.880 | 7.549 | 39.349 | 77.843 | 108 | not calculated | not calculated |
| U | 1 | 2.884 | 7.528 | 39.346 | 77.841 | 108 | not calculated | not calculated |

## Ordering F2-4

The phonons are PET-OMat's, from a supercell of 320 atoms and a mesh of 10×8×6 wave vectors. Distances are those of its static structure, with no thermal expansion.

### Near contacts

Each row is a set of contacts that symmetry makes equal, in the first shell of its two elements. Two elements are listed if their shortest distance is within 1.25 times the larger of their nearest-neighbour distances. A shell ends at the widest gap in their distances that begins within 1.35 times the shortest. σ² is in Å². The last column is the share of the two atoms' separate motion at 300 K that their moving together removes.

| Pair | Length (Å) | In the primitive cell | σ² at 20 K | σ² at 100 K | σ² at 200 K | σ² at 300 K | σ² at 450 K | σ² at 600 K | Correlation |
| --- | --- | --- | --- | --- | --- | --- | --- | --- | --- |
| Cr–Se | 2.514 | 1 | 0.0023 | 0.0026 | 0.0036 | 0.0049 | 0.0071 | 0.0093 | 61% |
| Cr–Se | 2.514 | 1 | 0.0023 | 0.0026 | 0.0036 | 0.0049 | 0.0071 | 0.0093 | 61% |
| Cr–Se | 2.516 | 1 | 0.0023 | 0.0026 | 0.0037 | 0.0050 | 0.0071 | 0.0094 | 61% |
| Cr–Se | 2.516 | 1 | 0.0024 | 0.0027 | 0.0038 | 0.0053 | 0.0075 | 0.0099 | 62% |
| Cr–Se | 2.517 | 1 | 0.0024 | 0.0027 | 0.0039 | 0.0053 | 0.0076 | 0.0099 | 61% |
| Cr–Se | 2.517 | 1 | 0.0023 | 0.0026 | 0.0037 | 0.0050 | 0.0071 | 0.0094 | 61% |
| Cr–Se | 2.518 | 1 | 0.0024 | 0.0027 | 0.0038 | 0.0052 | 0.0075 | 0.0098 | 61% |
| Cr–Se | 2.518 | 1 | 0.0024 | 0.0027 | 0.0038 | 0.0052 | 0.0075 | 0.0098 | 61% |
| Cr–Se | 2.522 | 1 | 0.0024 | 0.0028 | 0.0039 | 0.0054 | 0.0078 | 0.0102 | 60% |
| Cr–Se | 2.522 | 1 | 0.0024 | 0.0028 | 0.0040 | 0.0054 | 0.0078 | 0.0102 | 60% |
| Cr–Se | 2.523 | 1 | 0.0025 | 0.0028 | 0.0040 | 0.0054 | 0.0078 | 0.0102 | 61% |
| Cr–Se | 2.524 | 1 | 0.0025 | 0.0028 | 0.0040 | 0.0055 | 0.0079 | 0.0103 | 61% |
| Cr–Se | 2.526 | 1 | 0.0024 | 0.0027 | 0.0038 | 0.0052 | 0.0074 | 0.0097 | 60% |
| Cr–Se | 2.527 | 1 | 0.0024 | 0.0027 | 0.0038 | 0.0052 | 0.0074 | 0.0097 | 60% |
| Cr–Se | 2.527 | 1 | 0.0024 | 0.0027 | 0.0038 | 0.0052 | 0.0075 | 0.0098 | 60% |
| Cr–Se | 2.528 | 1 | 0.0024 | 0.0027 | 0.0038 | 0.0052 | 0.0075 | 0.0098 | 60% |
| Cr–Se | 2.591 | 1 | 0.0029 | 0.0035 | 0.0053 | 0.0074 | 0.0108 | 0.0143 | 50% |
| Cr–Se | 2.592 | 1 | 0.0029 | 0.0035 | 0.0054 | 0.0075 | 0.0109 | 0.0144 | 50% |
| Cr–Se | 2.596 | 1 | 0.0029 | 0.0035 | 0.0054 | 0.0075 | 0.0110 | 0.0145 | 49% |
| Cr–Se | 2.596 | 1 | 0.0029 | 0.0035 | 0.0054 | 0.0076 | 0.0110 | 0.0145 | 49% |
| Cr–Se | 2.597 | 1 | 0.0030 | 0.0036 | 0.0054 | 0.0076 | 0.0111 | 0.0146 | 50% |
| Cr–Se | 2.597 | 1 | 0.0030 | 0.0035 | 0.0054 | 0.0076 | 0.0110 | 0.0145 | 51% |
| Cr–Se | 2.598 | 1 | 0.0030 | 0.0035 | 0.0054 | 0.0076 | 0.0110 | 0.0145 | 51% |
| Cr–Se | 2.599 | 1 | 0.0030 | 0.0036 | 0.0054 | 0.0077 | 0.0111 | 0.0147 | 51% |
| Cr–Se | 2.599 | 1 | 0.0030 | 0.0036 | 0.0055 | 0.0077 | 0.0112 | 0.0148 | 51% |
| Cr–Se | 2.599 | 1 | 0.0030 | 0.0036 | 0.0055 | 0.0077 | 0.0112 | 0.0147 | 51% |
| Cr–Se | 2.599 | 1 | 0.0029 | 0.0035 | 0.0054 | 0.0076 | 0.0110 | 0.0145 | 50% |
| Cr–Se | 2.599 | 1 | 0.0030 | 0.0035 | 0.0054 | 0.0076 | 0.0110 | 0.0145 | 49% |
| Cr–Se | 2.601 | 1 | 0.0030 | 0.0035 | 0.0054 | 0.0076 | 0.0111 | 0.0146 | 50% |
| Cr–Se | 2.601 | 1 | 0.0029 | 0.0035 | 0.0054 | 0.0076 | 0.0110 | 0.0145 | 49% |
| Cr–Se | 2.602 | 1 | 0.0030 | 0.0036 | 0.0054 | 0.0076 | 0.0111 | 0.0146 | 49% |
| Cr–Se | 2.602 | 1 | 0.0030 | 0.0035 | 0.0054 | 0.0076 | 0.0111 | 0.0146 | 50% |
| Cr–Se | 2.604 | 1 | 0.0030 | 0.0037 | 0.0057 | 0.0080 | 0.0116 | 0.0153 | 47% |
| Cr–Se | 2.604 | 1 | 0.0030 | 0.0036 | 0.0056 | 0.0078 | 0.0114 | 0.0151 | 47% |
| Cr–Se | 2.605 | 1 | 0.0030 | 0.0037 | 0.0057 | 0.0080 | 0.0116 | 0.0153 | 47% |
| Cr–Se | 2.606 | 1 | 0.0030 | 0.0037 | 0.0056 | 0.0079 | 0.0116 | 0.0153 | 47% |
| Cr–Se | 2.611 | 1 | 0.0030 | 0.0037 | 0.0057 | 0.0081 | 0.0118 | 0.0155 | 46% |
| Cr–Se | 2.611 | 1 | 0.0031 | 0.0037 | 0.0058 | 0.0082 | 0.0119 | 0.0157 | 47% |
| Cr–Se | 2.611 | 1 | 0.0030 | 0.0037 | 0.0057 | 0.0081 | 0.0117 | 0.0155 | 46% |
| Cr–Se | 2.612 | 1 | 0.0031 | 0.0037 | 0.0058 | 0.0082 | 0.0119 | 0.0157 | 47% |
| Cr–Se | 2.613 | 1 | 0.0031 | 0.0038 | 0.0058 | 0.0082 | 0.0120 | 0.0159 | 46% |
| Cr–Se | 2.613 | 1 | 0.0031 | 0.0038 | 0.0059 | 0.0083 | 0.0121 | 0.0159 | 47% |
| Cr–Se | 2.614 | 1 | 0.0031 | 0.0038 | 0.0058 | 0.0082 | 0.0119 | 0.0158 | 48% |
| Cr–Se | 2.615 | 1 | 0.0031 | 0.0037 | 0.0058 | 0.0082 | 0.0119 | 0.0157 | 46% |
| Cr–Se | 2.615 | 1 | 0.0031 | 0.0038 | 0.0059 | 0.0083 | 0.0121 | 0.0159 | 47% |
| Cr–Se | 2.617 | 1 | 0.0031 | 0.0038 | 0.0059 | 0.0083 | 0.0121 | 0.0160 | 46% |
| Cr–Se | 2.618 | 1 | 0.0031 | 0.0038 | 0.0059 | 0.0083 | 0.0121 | 0.0159 | 46% |
| Cr–Se | 2.618 | 1 | 0.0031 | 0.0038 | 0.0059 | 0.0083 | 0.0121 | 0.0160 | 46% |
| Yb–Se | 2.807 | 1 | 0.0021 | 0.0027 | 0.0044 | 0.0063 | 0.0092 | 0.0122 | 65% |
| Yb–Se | 2.809 | 1 | 0.0021 | 0.0027 | 0.0044 | 0.0063 | 0.0093 | 0.0123 | 65% |
| Yb–Se | 2.812 | 1 | 0.0021 | 0.0027 | 0.0045 | 0.0064 | 0.0094 | 0.0124 | 65% |
| Yb–Se | 2.813 | 1 | 0.0021 | 0.0028 | 0.0045 | 0.0064 | 0.0094 | 0.0125 | 65% |
| Yb–Se | 2.817 | 1 | 0.0021 | 0.0028 | 0.0045 | 0.0065 | 0.0096 | 0.0127 | 64% |
| Yb–Se | 2.819 | 1 | 0.0021 | 0.0028 | 0.0046 | 0.0066 | 0.0096 | 0.0128 | 64% |
| Yb–Se | 2.827 | 1 | 0.0022 | 0.0029 | 0.0047 | 0.0068 | 0.0100 | 0.0133 | 63% |
| Yb–Se | 2.829 | 1 | 0.0022 | 0.0029 | 0.0048 | 0.0069 | 0.0102 | 0.0135 | 63% |
| Yb–Se | 2.952 | 1 | 0.0025 | 0.0038 | 0.0066 | 0.0097 | 0.0143 | 0.0190 | 40% |
| Yb–Se | 2.954 | 1 | 0.0025 | 0.0038 | 0.0067 | 0.0097 | 0.0143 | 0.0190 | 39% |
| Yb–Se | 2.957 | 1 | 0.0025 | 0.0039 | 0.0067 | 0.0097 | 0.0144 | 0.0191 | 39% |
| Yb–Se | 2.958 | 1 | 0.0025 | 0.0039 | 0.0067 | 0.0098 | 0.0145 | 0.0192 | 39% |
| Yb–Se | 2.958 | 1 | 0.0026 | 0.0039 | 0.0068 | 0.0099 | 0.0146 | 0.0194 | 39% |
| Yb–Se | 2.958 | 1 | 0.0026 | 0.0039 | 0.0068 | 0.0099 | 0.0147 | 0.0195 | 39% |
| Yb–Se | 2.967 | 1 | 0.0026 | 0.0040 | 0.0070 | 0.0101 | 0.0150 | 0.0199 | 38% |
| Yb–Se | 2.967 | 1 | 0.0026 | 0.0040 | 0.0070 | 0.0101 | 0.0150 | 0.0199 | 38% |
| Yb–Se | 2.968 | 1 | 0.0026 | 0.0041 | 0.0071 | 0.0103 | 0.0153 | 0.0203 | 37% |
| Yb–Se | 2.969 | 1 | 0.0026 | 0.0040 | 0.0070 | 0.0102 | 0.0151 | 0.0201 | 36% |
| Yb–Se | 2.969 | 1 | 0.0026 | 0.0041 | 0.0071 | 0.0103 | 0.0153 | 0.0203 | 36% |
| Yb–Se | 2.969 | 1 | 0.0026 | 0.0041 | 0.0071 | 0.0104 | 0.0154 | 0.0204 | 36% |
| Yb–Se | 2.969 | 1 | 0.0026 | 0.0041 | 0.0071 | 0.0103 | 0.0152 | 0.0202 | 36% |
| Yb–Se | 2.970 | 1 | 0.0026 | 0.0041 | 0.0071 | 0.0103 | 0.0152 | 0.0202 | 36% |
| Yb–Se | 2.971 | 1 | 0.0026 | 0.0041 | 0.0071 | 0.0104 | 0.0153 | 0.0204 | 36% |
| Yb–Se | 2.972 | 1 | 0.0026 | 0.0041 | 0.0071 | 0.0104 | 0.0154 | 0.0204 | 36% |
| Yb–Se | 3.077 | 1 | 0.0031 | 0.0053 | 0.0096 | 0.0140 | 0.0209 | 0.0277 | 27% |
| Yb–Se | 3.077 | 1 | 0.0031 | 0.0053 | 0.0096 | 0.0141 | 0.0209 | 0.0278 | 28% |
| Yb–Se | 3.078 | 1 | 0.0031 | 0.0053 | 0.0095 | 0.0140 | 0.0208 | 0.0276 | 28% |
| Yb–Se | 3.078 | 1 | 0.0031 | 0.0053 | 0.0096 | 0.0140 | 0.0209 | 0.0277 | 28% |
| Yb–Se | 3.083 | 1 | 0.0031 | 0.0053 | 0.0095 | 0.0139 | 0.0206 | 0.0274 | 28% |
| Yb–Se | 3.085 | 1 | 0.0031 | 0.0052 | 0.0094 | 0.0138 | 0.0205 | 0.0272 | 28% |
| Yb–Se | 3.086 | 1 | 0.0031 | 0.0053 | 0.0095 | 0.0140 | 0.0208 | 0.0276 | 27% |
| Yb–Se | 3.087 | 1 | 0.0031 | 0.0052 | 0.0094 | 0.0138 | 0.0205 | 0.0272 | 27% |
| U–Se | 2.867 | 1 | 0.0019 | 0.0025 | 0.0041 | 0.0059 | 0.0087 | 0.0115 | 65% |
| U–Se | 2.876 | 1 | 0.0019 | 0.0026 | 0.0042 | 0.0060 | 0.0089 | 0.0117 | 65% |
| U–Se | 2.876 | 1 | 0.0019 | 0.0026 | 0.0042 | 0.0060 | 0.0088 | 0.0117 | 64% |
| U–Se | 2.883 | 1 | 0.0020 | 0.0026 | 0.0043 | 0.0062 | 0.0091 | 0.0121 | 64% |
| U–Se | 2.884 | 1 | 0.0020 | 0.0026 | 0.0043 | 0.0062 | 0.0091 | 0.0120 | 63% |
| U–Se | 2.887 | 1 | 0.0020 | 0.0027 | 0.0044 | 0.0064 | 0.0094 | 0.0124 | 64% |
| U–Se | 2.888 | 1 | 0.0020 | 0.0027 | 0.0044 | 0.0064 | 0.0094 | 0.0125 | 64% |
| U–Se | 2.891 | 1 | 0.0020 | 0.0027 | 0.0045 | 0.0065 | 0.0095 | 0.0126 | 64% |
| U–Se | 2.945 | 1 | 0.0021 | 0.0032 | 0.0054 | 0.0078 | 0.0115 | 0.0153 | 48% |
| U–Se | 2.946 | 1 | 0.0021 | 0.0032 | 0.0054 | 0.0078 | 0.0115 | 0.0152 | 48% |
| U–Se | 2.946 | 1 | 0.0021 | 0.0032 | 0.0054 | 0.0078 | 0.0115 | 0.0153 | 48% |
| U–Se | 2.946 | 1 | 0.0022 | 0.0032 | 0.0054 | 0.0078 | 0.0115 | 0.0153 | 48% |
| U–Se | 2.948 | 1 | 0.0022 | 0.0032 | 0.0054 | 0.0078 | 0.0116 | 0.0154 | 48% |
| U–Se | 2.949 | 1 | 0.0022 | 0.0032 | 0.0055 | 0.0080 | 0.0119 | 0.0158 | 45% |
| U–Se | 2.949 | 1 | 0.0022 | 0.0032 | 0.0054 | 0.0078 | 0.0115 | 0.0153 | 47% |
| U–Se | 2.949 | 1 | 0.0022 | 0.0032 | 0.0054 | 0.0078 | 0.0116 | 0.0153 | 47% |
| U–Se | 2.949 | 1 | 0.0022 | 0.0033 | 0.0056 | 0.0081 | 0.0119 | 0.0158 | 45% |
| U–Se | 2.949 | 1 | 0.0022 | 0.0032 | 0.0054 | 0.0079 | 0.0116 | 0.0154 | 48% |
| U–Se | 2.950 | 1 | 0.0022 | 0.0033 | 0.0056 | 0.0081 | 0.0120 | 0.0159 | 45% |
| U–Se | 2.952 | 1 | 0.0022 | 0.0033 | 0.0056 | 0.0082 | 0.0121 | 0.0160 | 45% |
| U–Se | 2.957 | 1 | 0.0022 | 0.0033 | 0.0057 | 0.0082 | 0.0122 | 0.0161 | 44% |
| U–Se | 2.960 | 1 | 0.0022 | 0.0033 | 0.0057 | 0.0083 | 0.0123 | 0.0162 | 44% |
| U–Se | 2.963 | 1 | 0.0022 | 0.0034 | 0.0058 | 0.0084 | 0.0124 | 0.0164 | 44% |
| U–Se | 2.965 | 1 | 0.0022 | 0.0034 | 0.0058 | 0.0084 | 0.0125 | 0.0165 | 44% |
| U–Se | 3.120 | 1 | 0.0026 | 0.0043 | 0.0076 | 0.0112 | 0.0166 | 0.0220 | 37% |
| U–Se | 3.124 | 1 | 0.0025 | 0.0041 | 0.0073 | 0.0107 | 0.0159 | 0.0211 | 37% |
| U–Se | 3.126 | 1 | 0.0026 | 0.0044 | 0.0078 | 0.0114 | 0.0168 | 0.0224 | 36% |
| U–Se | 3.128 | 1 | 0.0026 | 0.0042 | 0.0074 | 0.0108 | 0.0161 | 0.0213 | 36% |
| U–Se | 3.130 | 1 | 0.0026 | 0.0042 | 0.0075 | 0.0109 | 0.0162 | 0.0215 | 36% |
| U–Se | 3.131 | 1 | 0.0026 | 0.0044 | 0.0078 | 0.0115 | 0.0170 | 0.0226 | 36% |
| U–Se | 3.135 | 1 | 0.0026 | 0.0043 | 0.0076 | 0.0111 | 0.0164 | 0.0218 | 35% |
| U–Se | 3.135 | 1 | 0.0026 | 0.0044 | 0.0079 | 0.0116 | 0.0171 | 0.0228 | 35% |

Where a shell is narrow, a measurement sees its thermal σ² and the static variance of its lengths added together. By kind, and split at any gap of over 0.2 Å, these are:

| Pair | Contacts in the primitive cell | Mean length (Å) | Static variance (Å²) | Thermal σ² at 20 K (Å²) | At 300 K | Range of lengths (Å) | Range of σ² at 300 K |
| --- | --- | --- | --- | --- | --- | --- | --- |
| Cr–Se | 48 | 2.577 | 0.0016 | 0.0028 | 0.0070 | 2.514 to 2.618 | 0.0049 to 0.0083 |
| Yb–Se | 32 | 2.957 | 0.0089 | 0.0026 | 0.0102 | 2.807 to 3.087 | 0.0063 to 0.0141 |
| U–Se | 32 | 2.978 | 0.0084 | 0.0022 | 0.0083 | 2.867 to 3.135 | 0.0059 to 0.0116 |

### Pair distribution

Every pair within 13.5 Å adds a Gaussian of variance σ² at its distance. With ρᵢⱼ(r) the pairs of two elements per Å and per atom, each counted from both of its atoms, ρ the atoms per Å³ and w an element's weight, G(r) = Σ wᵢ·wⱼ·ρᵢⱼ(r)/(⟨w⟩²·r) − 4πr·ρ. Here ρ = 1/21.548. For X-rays w is taken as the atomic number, and for neutrons it is the natural element's scattering length in pymatgen's table. At 300 K, in 1/Å²:

| r (Å) | X-rays | neutrons |
| --- | --- | --- |
| 1.20 | −0.70 | −0.70 |
| 1.30 | −0.76 | −0.76 |
| 1.40 | −0.82 | −0.82 |
| 1.50 | −0.87 | −0.87 |
| 1.60 | −0.93 | −0.93 |
| 1.70 | −0.99 | −0.99 |
| 1.80 | −1.05 | −1.05 |
| 1.90 | −1.11 | −1.11 |
| 2.00 | −1.17 | −1.17 |
| 2.10 | −1.22 | −1.22 |
| 2.20 | −1.28 | −1.28 |
| 2.30 | −1.33 | −1.33 |
| 2.40 | −1.08 | −1.06 |
| 2.50 | 0.04 | 0.12 |
| 2.60 | 0.27 | 0.38 |
| 2.70 | −0.27 | −0.18 |
| 2.80 | 1.23 | 1.08 |
| 2.90 | 3.53 | 2.84 |
| 3.00 | 2.90 | 2.38 |
| 3.10 | 0.80 | 0.58 |
| 3.20 | −0.50 | −0.53 |
| 3.30 | −0.73 | −0.25 |
| 3.40 | −0.14 | 0.98 |
| 3.50 | −0.15 | 0.95 |
| 3.60 | −0.37 | 0.24 |
| 3.70 | 1.15 | 1.57 |
| 3.80 | 3.06 | 3.33 |
| 3.90 | 1.72 | 1.92 |
| 4.00 | −0.84 | −0.70 |
| 4.10 | −1.74 | −1.78 |
| 4.20 | −1.33 | −1.66 |
| 4.30 | −0.73 | −1.33 |
| 4.40 | −1.02 | −1.49 |
| 4.50 | −1.63 | −1.79 |
| 4.60 | −1.89 | −1.92 |
| 4.70 | −1.89 | −1.93 |
| 4.80 | −0.95 | −1.18 |
| 4.90 | 1.14 | 0.40 |
| 5.00 | 2.50 | 1.38 |
| 5.10 | 1.57 | 0.75 |
| 5.20 | 0.00 | −0.25 |
| 5.30 | −0.28 | −0.30 |
| 5.40 | −0.06 | 0.08 |
| 5.50 | −0.50 | −0.13 |
| 5.60 | −0.55 | −0.05 |
| 5.70 | 0.14 | 0.67 |
| 5.80 | 0.09 | 0.52 |
| 5.90 | −0.65 | −0.34 |
| 6.00 | −0.69 | −0.58 |
| 6.10 | 0.14 | −0.04 |
| 6.20 | 1.48 | 1.27 |
| 6.30 | 3.21 | 3.34 |
| 6.40 | 3.80 | 4.18 |
| 6.50 | 1.93 | 2.31 |
| 6.60 | −0.43 | −0.03 |
| 6.70 | −1.53 | −1.01 |
| 6.80 | −1.65 | −1.07 |
| 6.90 | −1.64 | −1.22 |
| 7.00 | −2.01 | −1.70 |
| 7.10 | −2.42 | −2.06 |
| 7.20 | −2.34 | −2.05 |
| 7.30 | −1.54 | −1.64 |
| 7.40 | −0.81 | −1.43 |
| 7.50 | −0.38 | −1.26 |
| 7.60 | 0.72 | −0.23 |
| 7.70 | 1.69 | 0.78 |
| 7.80 | 1.49 | 0.82 |
| 7.90 | 0.53 | 0.17 |
| 8.00 | −0.41 | −0.38 |

### Kinetic energies and isotopes

An atom's kinetic energy K is half of its share of every mode's energy, and its mean force constant is its mass times its mean square angular frequency. K exceeds the classical 3kT/2 by an amount that, when hot, goes as the force constant over the mass, so among one element's sites the stiffest draws the heavy isotopes most. Modes too soft to count elsewhere are given their classical energy here. For a nominal isotope one unit heavier than the element's mean mass m, whether or not it has one, ln β = (K/kT − 3/2)/(m + 1), to first order in the mass. For the first site below at 300 K that is (41.395/25.852 − 1.5)/(52.00 + 1) = 1.91×10⁻³. Between two phases at equilibrium the difference of their 1000 ln β is the vibrational part of the fractionation, per thousand. In the heaviest elements the nucleus's size matters more.

| Element | Atoms | Nearest neighbour (Å) | K at 20 K (meV) | K at 300 K | K at 600 K | Force constant (N/m) | 1000 ln β at 300 K | At 600 K |
| --- | --- | --- | --- | --- | --- | --- | --- | --- |
| Cr | 1 | 2.517 | 16.902 | 41.395 | 78.881 | 110 | 1.91 | 0.48 |
| Cr | 1 | 2.517 | 17.053 | 41.439 | 78.903 | 112 | 1.94 | 0.49 |
| Cr | 1 | 2.516 | 17.044 | 41.437 | 78.902 | 111 | 1.94 | 0.49 |
| Cr | 1 | 2.516 | 16.892 | 41.392 | 78.880 | 110 | 1.91 | 0.48 |
| Cr | 1 | 2.518 | 17.129 | 41.460 | 78.914 | 112 | 1.96 | 0.50 |
| Cr | 1 | 2.514 | 17.245 | 41.494 | 78.932 | 114 | 1.98 | 0.50 |
| Cr | 1 | 2.514 | 17.265 | 41.500 | 78.935 | 114 | 1.99 | 0.50 |
| Cr | 1 | 2.518 | 17.103 | 41.452 | 78.910 | 112 | 1.95 | 0.49 |
| Se | 1 | 2.516 | 13.967 | 40.619 | 78.486 | 117 | 0.89 | 0.22 |
| Se | 1 | 2.523 | 13.710 | 40.546 | 78.448 | 112 | 0.86 | 0.22 |
| Se | 1 | 2.599 | 12.479 | 40.189 | 78.266 | 89 | 0.68 | 0.17 |
| Se | 1 | 2.591 | 12.545 | 40.206 | 78.275 | 90 | 0.69 | 0.17 |
| Se | 1 | 2.604 | 12.576 | 40.220 | 78.282 | 91 | 0.70 | 0.18 |
| Se | 1 | 2.599 | 12.420 | 40.176 | 78.259 | 88 | 0.68 | 0.17 |
| Se | 1 | 2.516 | 14.276 | 40.702 | 78.528 | 122 | 0.93 | 0.24 |
| Se | 1 | 2.527 | 13.965 | 40.610 | 78.481 | 116 | 0.89 | 0.22 |
| Se | 1 | 2.606 | 12.525 | 40.207 | 78.276 | 90 | 0.69 | 0.17 |
| Se | 1 | 2.598 | 12.423 | 40.177 | 78.260 | 88 | 0.68 | 0.17 |
| Se | 1 | 2.599 | 12.512 | 40.197 | 78.270 | 90 | 0.69 | 0.17 |
| Se | 1 | 2.592 | 12.527 | 40.201 | 78.272 | 90 | 0.69 | 0.17 |
| Se | 1 | 2.518 | 14.024 | 40.633 | 78.493 | 118 | 0.90 | 0.23 |
| Se | 1 | 2.522 | 13.781 | 40.563 | 78.457 | 113 | 0.86 | 0.22 |
| Se | 1 | 2.602 | 12.332 | 40.161 | 78.252 | 87 | 0.67 | 0.17 |
| Se | 1 | 2.596 | 12.376 | 40.173 | 78.258 | 88 | 0.67 | 0.17 |
| Se | 1 | 2.605 | 12.561 | 40.217 | 78.280 | 91 | 0.70 | 0.18 |
| Se | 1 | 2.597 | 12.447 | 40.182 | 78.263 | 89 | 0.68 | 0.17 |
| Se | 1 | 2.514 | 14.382 | 40.730 | 78.542 | 124 | 0.94 | 0.24 |
| Se | 1 | 2.526 | 13.972 | 40.611 | 78.482 | 116 | 0.89 | 0.22 |
| Se | 1 | 2.604 | 12.515 | 40.205 | 78.275 | 90 | 0.69 | 0.17 |
| Se | 1 | 2.597 | 12.454 | 40.185 | 78.264 | 89 | 0.68 | 0.17 |
| Se | 1 | 2.601 | 12.363 | 40.168 | 78.256 | 88 | 0.67 | 0.17 |
| Se | 1 | 2.596 | 12.338 | 40.163 | 78.253 | 88 | 0.67 | 0.17 |
| Yb | 1 | 2.807 | 8.010 | 39.405 | 77.871 | 87 | 0.14 | 0.03 |
| Yb | 1 | 2.817 | 8.235 | 39.438 | 77.887 | 91 | 0.15 | 0.04 |
| Yb | 1 | 2.827 | 8.037 | 39.405 | 77.871 | 87 | 0.14 | 0.03 |
| Yb | 1 | 2.809 | 7.978 | 39.400 | 77.868 | 86 | 0.14 | 0.03 |
| U | 1 | 2.888 | 7.455 | 39.332 | 77.834 | 105 | not calculated | not calculated |
| U | 1 | 2.867 | 7.549 | 39.350 | 77.843 | 109 | not calculated | not calculated |
| U | 1 | 2.876 | 7.454 | 39.334 | 77.835 | 105 | not calculated | not calculated |
| U | 1 | 2.883 | 7.498 | 39.339 | 77.837 | 106 | not calculated | not calculated |

## Ordering F2-2

The phonons are PET-OMat's, from a supercell of 260 atoms and a mesh of 20×12×8 wave vectors. Distances are those of its static structure, with no thermal expansion.

### Near contacts

Each row is a set of contacts that symmetry makes equal, in the first shell of its two elements. Two elements are listed if their shortest distance is within 1.25 times the larger of their nearest-neighbour distances. A shell ends at the widest gap in their distances that begins within 1.35 times the shortest. σ² is in Å². The last column is the share of the two atoms' separate motion at 300 K that their moving together removes.

| Pair | Length (Å) | In the primitive cell | σ² at 20 K | σ² at 100 K | σ² at 200 K | σ² at 300 K | σ² at 450 K | σ² at 600 K | Correlation |
| --- | --- | --- | --- | --- | --- | --- | --- | --- | --- |
| Cr–Se | 2.511 | 1 | 0.0024 | 0.0026 | 0.0037 | 0.0050 | 0.0072 | 0.0094 | 62% |
| Cr–Se | 2.512 | 1 | 0.0024 | 0.0026 | 0.0037 | 0.0050 | 0.0072 | 0.0094 | 62% |
| Cr–Se | 2.530 | 1 | 0.0025 | 0.0028 | 0.0040 | 0.0055 | 0.0079 | 0.0103 | 60% |
| Cr–Se | 2.531 | 1 | 0.0025 | 0.0028 | 0.0040 | 0.0055 | 0.0078 | 0.0103 | 60% |
| Cr–Se | 2.594 | 1 | 0.0029 | 0.0035 | 0.0053 | 0.0075 | 0.0109 | 0.0143 | 50% |
| Cr–Se | 2.594 | 2 | 0.0029 | 0.0035 | 0.0053 | 0.0075 | 0.0109 | 0.0143 | 51% |
| Cr–Se | 2.595 | 1 | 0.0029 | 0.0035 | 0.0053 | 0.0075 | 0.0109 | 0.0144 | 50% |
| Cr–Se | 2.606 | 1 | 0.0030 | 0.0036 | 0.0056 | 0.0079 | 0.0115 | 0.0151 | 47% |
| Cr–Se | 2.606 | 1 | 0.0030 | 0.0037 | 0.0056 | 0.0079 | 0.0115 | 0.0152 | 47% |
| Cr–Se | 2.607 | 1 | 0.0030 | 0.0037 | 0.0056 | 0.0079 | 0.0115 | 0.0152 | 47% |
| Cr–Se | 2.607 | 1 | 0.0030 | 0.0037 | 0.0056 | 0.0079 | 0.0115 | 0.0152 | 47% |
| Yb–Se | 2.805 | 1 | 0.0021 | 0.0027 | 0.0043 | 0.0062 | 0.0091 | 0.0120 | 66% |
| Yb–Se | 2.806 | 1 | 0.0021 | 0.0027 | 0.0043 | 0.0062 | 0.0091 | 0.0121 | 66% |
| Yb–Se | 2.964 | 1 | 0.0026 | 0.0040 | 0.0070 | 0.0101 | 0.0150 | 0.0199 | 37% |
| Yb–Se | 2.964 | 1 | 0.0026 | 0.0040 | 0.0070 | 0.0102 | 0.0150 | 0.0199 | 37% |
| Yb–Se | 2.965 | 1 | 0.0026 | 0.0040 | 0.0070 | 0.0102 | 0.0151 | 0.0200 | 37% |
| Yb–Se | 2.967 | 1 | 0.0026 | 0.0040 | 0.0070 | 0.0102 | 0.0151 | 0.0201 | 36% |
| Yb–Se | 3.081 | 1 | 0.0031 | 0.0053 | 0.0096 | 0.0141 | 0.0210 | 0.0279 | 27% |
| Yb–Se | 3.081 | 1 | 0.0031 | 0.0054 | 0.0097 | 0.0142 | 0.0211 | 0.0281 | 27% |
| U–Se | 2.888 | 1 | 0.0020 | 0.0027 | 0.0044 | 0.0063 | 0.0093 | 0.0123 | 64% |
| U–Se | 2.889 | 1 | 0.0020 | 0.0027 | 0.0044 | 0.0064 | 0.0094 | 0.0124 | 63% |
| U–Se | 2.952 | 1 | 0.0022 | 0.0032 | 0.0055 | 0.0079 | 0.0117 | 0.0155 | 47% |
| U–Se | 2.952 | 1 | 0.0022 | 0.0032 | 0.0055 | 0.0079 | 0.0117 | 0.0155 | 47% |
| U–Se | 2.953 | 1 | 0.0022 | 0.0032 | 0.0055 | 0.0080 | 0.0118 | 0.0156 | 47% |
| U–Se | 2.953 | 1 | 0.0022 | 0.0032 | 0.0055 | 0.0079 | 0.0117 | 0.0155 | 47% |
| U–Se | 3.126 | 1 | 0.0026 | 0.0042 | 0.0074 | 0.0108 | 0.0160 | 0.0213 | 36% |
| U–Se | 3.128 | 1 | 0.0026 | 0.0042 | 0.0074 | 0.0109 | 0.0161 | 0.0214 | 36% |
| U–Se | 3.882 | 1 | 0.0030 | 0.0065 | 0.0120 | 0.0177 | 0.0264 | 0.0351 | 4% |

Where a shell is narrow, a measurement sees its thermal σ² and the static variance of its lengths added together. By kind, and split at any gap of over 0.2 Å, these are:

| Pair | Contacts in the primitive cell | Mean length (Å) | Static variance (Å²) | Thermal σ² at 20 K (Å²) | At 300 K | Range of lengths (Å) | Range of σ² at 300 K |
| --- | --- | --- | --- | --- | --- | --- | --- |
| Cr–Se | 12 | 2.574 | 0.0015 | 0.0028 | 0.0069 | 2.511 to 2.607 | 0.0050 to 0.0079 |
| Yb–Se | 8 | 2.954 | 0.0096 | 0.0026 | 0.0102 | 2.805 to 3.081 | 0.0062 to 0.0142 |
| U–Se from 2.89 Å | 8 | 2.980 | 0.0079 | 0.0022 | 0.0083 | 2.888 to 3.128 | 0.0063 to 0.0109 |
| U–Se from 3.88 Å | 1 | 3.882 | 0.0000 | 0.0030 | 0.0177 | 3.882 to 3.882 | 0.0177 to 0.0177 |

### Pair distribution

Every pair within 13.5 Å adds a Gaussian of variance σ² at its distance. With ρᵢⱼ(r) the pairs of two elements per Å and per atom, each counted from both of its atoms, ρ the atoms per Å³ and w an element's weight, G(r) = Σ wᵢ·wⱼ·ρᵢⱼ(r)/(⟨w⟩²·r) − 4πr·ρ. Here ρ = 1/21.509. For X-rays w is taken as the atomic number, and for neutrons it is the natural element's scattering length in pymatgen's table. At 300 K, in 1/Å²:

| r (Å) | X-rays | neutrons |
| --- | --- | --- |
| 1.20 | −0.70 | −0.70 |
| 1.30 | −0.76 | −0.76 |
| 1.40 | −0.82 | −0.82 |
| 1.50 | −0.88 | −0.88 |
| 1.60 | −0.93 | −0.93 |
| 1.70 | −0.99 | −0.99 |
| 1.80 | −1.05 | −1.05 |
| 1.90 | −1.11 | −1.11 |
| 2.00 | −1.17 | −1.17 |
| 2.10 | −1.23 | −1.23 |
| 2.20 | −1.29 | −1.29 |
| 2.30 | −1.33 | −1.33 |
| 2.40 | −1.08 | −1.06 |
| 2.50 | 0.06 | 0.15 |
| 2.60 | 0.30 | 0.40 |
| 2.70 | −0.26 | −0.15 |
| 2.80 | 1.17 | 1.06 |
| 2.90 | 3.45 | 2.73 |
| 3.00 | 2.96 | 2.40 |
| 3.10 | 0.83 | 0.60 |
| 3.20 | −0.49 | −0.52 |
| 3.30 | −0.73 | −0.22 |
| 3.40 | −0.15 | 0.98 |
| 3.50 | −0.19 | 0.92 |
| 3.60 | −0.36 | 0.27 |
| 3.70 | 1.36 | 1.75 |
| 3.80 | 3.18 | 3.40 |
| 3.90 | 1.56 | 1.77 |
| 4.00 | −0.94 | −0.78 |
| 4.10 | −1.74 | −1.78 |
| 4.20 | −1.31 | −1.64 |
| 4.30 | −0.72 | −1.32 |
| 4.40 | −1.02 | −1.48 |
| 4.50 | −1.62 | −1.77 |
| 4.60 | −1.90 | −1.92 |
| 4.70 | −1.89 | −1.93 |
| 4.80 | −0.92 | −1.13 |
| 4.90 | 1.08 | 0.35 |
| 5.00 | 2.37 | 1.25 |
| 5.10 | 1.56 | 0.75 |
| 5.20 | 0.07 | −0.17 |
| 5.30 | −0.20 | −0.24 |
| 5.40 | −0.04 | 0.07 |
| 5.50 | −0.60 | −0.24 |
| 5.60 | −0.69 | −0.17 |
| 5.70 | 0.11 | 0.65 |
| 5.80 | 0.17 | 0.61 |
| 5.90 | −0.52 | −0.20 |
| 6.00 | −0.55 | −0.41 |
| 6.10 | 0.20 | 0.05 |
| 6.20 | 1.46 | 1.26 |
| 6.30 | 3.31 | 3.44 |
| 6.40 | 3.84 | 4.20 |
| 6.50 | 1.78 | 2.15 |
| 6.60 | −0.58 | −0.20 |
| 6.70 | −1.58 | −1.12 |
| 6.80 | −1.60 | −1.07 |
| 6.90 | −1.59 | −1.16 |
| 7.00 | −2.04 | −1.68 |
| 7.10 | −2.46 | −2.07 |
| 7.20 | −2.34 | −2.10 |
| 7.30 | −1.59 | −1.71 |
| 7.40 | −0.92 | −1.47 |
| 7.50 | −0.33 | −1.21 |
| 7.60 | 0.88 | −0.17 |
| 7.70 | 1.68 | 0.74 |
| 7.80 | 1.46 | 0.83 |
| 7.90 | 0.51 | 0.20 |
| 8.00 | −0.48 | −0.43 |

### Kinetic energies and isotopes

An atom's kinetic energy K is half of its share of every mode's energy, and its mean force constant is its mass times its mean square angular frequency. K exceeds the classical 3kT/2 by an amount that, when hot, goes as the force constant over the mass, so among one element's sites the stiffest draws the heavy isotopes most. Modes too soft to count elsewhere are given their classical energy here. For a nominal isotope one unit heavier than the element's mean mass m, whether or not it has one, ln β = (K/kT − 3/2)/(m + 1), to first order in the mass. For the first site below at 300 K that is (41.481/25.852 − 1.5)/(52.00 + 1) = 1.97×10⁻³. Between two phases at equilibrium the difference of their 1000 ln β is the vibrational part of the fractionation, per thousand. In the heaviest elements the nucleus's size matters more.

| Element | Atoms | Nearest neighbour (Å) | K at 20 K (meV) | K at 300 K | K at 600 K | Force constant (N/m) | 1000 ln β at 300 K | At 600 K |
| --- | --- | --- | --- | --- | --- | --- | --- | --- |
| Cr | 1 | 2.512 | 17.211 | 41.481 | 78.925 | 113 | 1.97 | 0.50 |
| Cr | 1 | 2.511 | 17.223 | 41.485 | 78.927 | 114 | 1.98 | 0.50 |
| Se | 1 | 2.511 | 14.342 | 40.722 | 78.538 | 123 | 0.94 | 0.24 |
| Se | 1 | 2.530 | 13.711 | 40.538 | 78.444 | 112 | 0.85 | 0.21 |
| Se | 1 | 2.606 | 12.529 | 40.208 | 78.276 | 90 | 0.69 | 0.17 |
| Se | 1 | 2.594 | 12.487 | 40.192 | 78.268 | 89 | 0.68 | 0.17 |
| Se | 1 | 2.606 | 12.553 | 40.214 | 78.279 | 91 | 0.69 | 0.17 |
| Se | 1 | 2.594 | 12.479 | 40.191 | 78.267 | 89 | 0.68 | 0.17 |
| Yb | 1 | 2.805 | 8.063 | 39.415 | 77.876 | 88 | 0.14 | 0.04 |
| U | 1 | 2.888 | 7.454 | 39.331 | 77.833 | 105 | not calculated | not calculated |

## Limits

As a test, six supercells were drawn from the harmonic phonons' own distribution of displacements, with zero-point motion. This is the rms force that the harmonic constants miss in them, as a share of the whole, at the first of 100, 300 and 600 K where it passes 40%. A large share need not shift an element's mean frequency much.

| T (K) | All atoms of ordering F2-4 | Cr | Se | Yb | U |
| --- | --- | --- | --- | --- | --- |
| 600 | 35% | 35% | 35% | 40% | 34% |

The motion is harmonic, so the peaks are symmetric. These values have no error bar of their own. As relaxed in the potential, ordering F2-1 has only the symmetry P1 within the tolerance used, so tensors' entries that DFT's Pmma forbids, and small differences between its equal sites, shouldn't be trusted. This potential isn't exactly invariant under rotation, so that need not be a real distortion. The potential has no spins, so magnetic order, its heat capacity and its coupling to the lattice are left out. As relaxed in the potential, ordering F2-4 has only the symmetry P1 within the tolerance used, so tensors' entries that DFT's Pm forbids, and small differences between its equal sites, shouldn't be trusted. This potential isn't exactly invariant under rotation, so that need not be a real distortion. As relaxed in the potential, ordering F2-2 has only the symmetry P1 within the tolerance used, so tensors' entries that DFT's Amm2 forbids, and small differences between its equal sites, shouldn't be trusted. This potential isn't exactly invariant under rotation, so that need not be a real distortion. For Yb in ordering F2-4 40% of the rms force isn't harmonic at 600 K, so that element's motion is rough from there. No separate long-range electric term is added to the phonons, so the splitting of longitudinal from transverse optical modes is missing at Γ and rough near it.
